# Photoelasticity: Nb2V6SnO21, polymorph S2389

The nominal charges in Nb2V6SnO21 are Nb +5, V +5, Sn +2 and O -2.

The modes are from r²SCAN+rVV10 with a Hubbard U of 5.39 eV on V, and the response to a field from HSE06, in our DFT code. The log of the vibrations tells of the spins and the U.

A strain changes the refractive indices. The photoelastic tensor p is the slope of the inverse of ε∞ against the strain.

The relaxed cell was strained in each of the six ways, in both senses, with the atoms held at their fractional places. The stress in GPa, positive in tension, and the forces in eV/Å are from r²SCAN+rVV10 with a Hubbard U of 5.39 eV on V on a mesh of 4×3×3 k-points. ε∞ is from HSE06 on a mesh of 2×2×2. Shears are engineering strains, and tensors are listed as xx, yy, zz, yz, xz and xy. Our DFT code returned:

```
strain xx +1%
stress 3.2984 1.0798 1.1235 -0.1513 0.1147 -0.0194
ε∞ 4.274128 4.491317 4.362276 0.111675 0.037260 0.074669
O1 -0.03444 -0.06722 0.01433
O2 -0.33494 -0.13820 -0.04517
O3 0.03359 0.07250 -0.01162
O4 0.33077 0.13113 0.04229
O5 0.26129 -0.13313 -0.00980
O6 0.03531 -0.01318 -0.02278
O7 -0.25248 0.13171 0.01169
O8 -0.05297 0.01374 0.02577
O9 0.24301 -0.04707 0.04893
O10 0.11878 -0.07316 0.13049
O11 -0.15068 0.02232 0.01983
O12 -0.09960 0.06005 -0.11746
O13 -0.00043 0.00426 0.00855
O14 -0.00304 0.00431 0.00343
O15 -0.03620 -0.07561 0.01320
O16 -0.31752 -0.12730 -0.05238
O17 0.03714 0.07039 -0.01799
O18 0.34557 0.12339 0.05833
O19 0.23843 -0.13398 0.03462
O20 0.03724 -0.00585 -0.00730
O21 -0.22991 0.13226 -0.01316
O22 -0.03453 0.02422 0.04240
O23 0.14963 -0.02068 -0.02739
O24 0.09895 -0.07109 0.12825
O25 -0.24112 0.04405 -0.06679
O26 -0.10162 0.06722 -0.12802
O27 0.00378 0.00402 -0.00194
O28 0.00542 -0.01796 -0.00701
O29 -0.01729 -0.02647 0.01871
O30 -0.40455 -0.16554 -0.05532
O31 0.01777 0.02560 -0.01753
O32 0.37376 0.17120 0.04687
O33 0.29944 -0.15241 0.02471
O34 0.13705 -0.05027 -0.14535
O35 -0.31476 0.15257 -0.03476
O36 -0.13394 0.03733 0.12987
O37 0.11411 -0.01232 -0.02861
O38 0.09050 -0.05662 0.12881
O39 -0.09547 0.01055 0.04788
O40 -0.10534 0.07388 -0.13324
O41 -0.00803 -0.00848 -0.00752
O42 -0.00190 0.01324 0.00146
V1 -0.29092 0.32283 -0.00211
V2 0.23128 0.28274 0.06406
V3 0.28713 -0.33084 0.00481
V4 -0.17322 -0.25752 -0.04176
V5 -0.29777 0.34477 -0.06456
V6 0.16080 0.25592 0.01047
V7 0.27433 -0.33084 0.04154
V8 0.01401 -0.00799 -0.00789
V9 -0.01190 0.00900 0.00288
V10 -0.25998 0.33179 -0.04698
V11 0.28995 -0.33186 0.05877
V12 -0.11453 -0.26923 -0.09387
Nb1 -0.07971 0.02918 -0.07368
Nb2 0.05744 -0.01984 0.07459
Nb3 -0.19995 -0.30484 -0.05366
Nb4 0.10423 0.29120 0.10971
Sn1 0.00549 0.00282 -0.00344
Sn2 0.00252 -0.01074 -0.00814

strain xx -1%
stress -3.5183 -1.1537 -1.1907 0.1624 -0.1459 0.0381
ε∞ 4.222653 4.492189 4.375865 0.108215 0.054868 0.065520
O1 0.03430 0.06718 -0.01531
O2 0.35680 0.15090 0.04808
O3 -0.03284 -0.07272 0.01218
O4 -0.35316 -0.14573 -0.04450
O5 -0.27743 0.14452 0.01322
O6 -0.03753 0.01462 0.02840
O7 0.26833 -0.14468 -0.01318
O8 0.05278 -0.01381 -0.02575
O9 -0.26218 0.05286 -0.06012
O10 -0.11994 0.07497 -0.14170
O11 0.16629 -0.02680 -0.01142
O12 0.10141 -0.06261 0.12270
O13 0.00061 -0.00616 -0.00802
O14 0.00222 -0.00507 -0.00531
O15 0.03592 0.07670 -0.01279
O16 0.34008 0.14317 0.05524
O17 -0.03618 -0.06811 0.01883
O18 -0.37169 -0.13729 -0.06255
O19 -0.24999 0.14669 -0.03747
O20 -0.03754 0.00542 0.00825
O21 0.24074 -0.14314 0.01299
O22 0.03485 -0.02521 -0.04537
O23 -0.16543 0.02445 0.02149
O24 -0.09948 0.07433 -0.13352
O25 0.25875 -0.04897 0.07706
O26 0.10246 -0.06877 0.13895
O27 -0.00503 -0.00501 0.00009
O28 -0.00529 0.01777 0.00765
O29 0.01516 0.02005 -0.02008
O30 0.43303 0.18262 0.05950
O31 -0.01595 -0.01730 0.02015
O32 -0.39946 -0.18869 -0.04979
O33 -0.30655 0.16488 -0.02418
O34 -0.13760 0.05161 0.14987
O35 0.32349 -0.16333 0.03589
O36 0.13368 -0.03739 -0.13288
O37 -0.12620 0.01674 0.02076
O38 -0.09118 0.05837 -0.13204
O39 0.10926 -0.01506 -0.03991
O40 0.10519 -0.07674 0.13749
O41 0.01056 0.01034 0.00869
O42 0.00261 -0.01226 0.00065
V1 0.32497 -0.34741 0.00958
V2 -0.25566 -0.30205 -0.07259
V3 -0.32010 0.35833 -0.01328
V4 0.19587 0.27349 0.04518
V5 0.32729 -0.37267 0.07661
V6 -0.17863 -0.27297 -0.01126
V7 -0.30583 0.35339 -0.05260
V8 -0.01615 0.00783 0.00882
V9 0.01028 -0.01030 -0.00466
V10 0.28571 -0.35475 0.05562
V11 -0.31695 0.35525 -0.07082
V12 0.13212 0.28606 0.09631
Nb1 0.08467 -0.03213 0.07471
Nb2 -0.06000 0.01948 -0.07827
Nb3 0.22345 0.32619 0.06003
Nb4 -0.12047 -0.30968 -0.11722
Sn1 -0.00524 -0.00079 0.00275
Sn2 -0.00320 0.00936 0.00888

strain yy +1%
stress 1.0837 3.4679 0.7742 0.2800 -0.0963 0.2867
ε∞ 4.238688 4.518036 4.361453 0.110881 0.045324 0.071021
O1 -0.09053 0.10595 0.20651
O2 -0.11893 0.08405 -0.05007
O3 0.07745 -0.00409 -0.21532
O4 0.10252 -0.10427 0.05111
O5 0.05072 -0.02173 0.00750
O6 -0.01908 0.03133 0.02734
O7 -0.04543 0.01843 -0.00841
O8 0.01106 -0.03130 -0.02952
O9 0.03190 -0.00610 -0.00841
O10 0.02987 -0.04549 0.00417
O11 -0.01433 -0.00357 0.03016
O12 -0.02186 0.04380 0.01268
O13 0.00712 0.01184 0.00700
O14 -0.00239 -0.03560 0.01496
O15 -0.09003 -0.00131 0.20833
O16 -0.11539 0.12969 -0.07412
O17 0.09169 -0.11318 -0.20920
O18 0.10431 -0.12251 0.05978
O19 0.04892 -0.02558 0.02153
O20 -0.01296 0.03141 0.03222
O21 -0.06162 0.04377 -0.01790
O22 0.00467 -0.02309 0.00145
O23 0.01512 0.00438 -0.02874
O24 0.03821 -0.03941 -0.00111
O25 -0.03216 0.00979 0.01171
O26 -0.02677 0.03871 0.00117
O27 -0.00839 -0.00737 0.00471
O28 0.00463 0.01828 -0.01780
O29 -0.05119 0.31304 0.24007
O30 -0.14062 0.03960 -0.04771
O31 0.07051 -0.29843 -0.23929
O32 0.16586 -0.03202 0.05532
O33 0.10602 -0.06045 0.02189
O34 0.02092 0.00918 -0.03142
O35 -0.09381 0.04559 -0.02031
O36 -0.00786 -0.00730 0.01565
O37 0.00819 0.01398 -0.04886
O38 0.02502 -0.04032 -0.00737
O39 -0.00148 -0.02031 0.04654
O40 -0.04173 0.04232 -0.00846
O41 0.00143 -0.00278 -0.01296
O42 -0.00434 0.05111 -0.00006
V1 0.06449 -0.23219 -0.24261
V2 0.22174 -0.36428 -0.03352
V3 -0.06224 0.21266 0.21994
V4 -0.21468 0.37404 0.03828
V5 0.06654 -0.18441 -0.22184
V6 0.21223 -0.31703 -0.03623
V7 -0.04542 0.22230 0.24761
V8 0.00172 0.00090 0.00198
V9 -0.00244 0.01451 -0.00675
V10 0.03070 -0.26490 -0.28360
V11 -0.06743 0.24288 0.27725
V12 -0.19526 0.28113 0.01122
Nb1 0.00097 -0.05768 0.01038
Nb2 -0.00640 0.05615 -0.01297
Nb3 -0.22196 0.32144 0.04317
Nb4 0.20020 -0.33731 -0.02404
Sn1 0.00508 0.01204 0.00010
Sn2 -0.00306 -0.02034 0.00692

strain yy -1%
stress -1.1495 -3.7231 -0.8269 -0.3023 0.1039 -0.3083
ε∞ 4.257307 4.466657 4.376427 0.109411 0.046432 0.069473
O1 0.10301 -0.10353 -0.22701
O2 0.11677 -0.10582 0.05351
O3 -0.08760 -0.00905 0.23668
O4 -0.09833 0.12567 -0.05433
O5 -0.05339 0.01993 -0.00779
O6 0.01718 -0.03101 -0.02301
O7 0.04717 -0.01728 0.01058
O8 -0.01184 0.03229 0.03154
O9 -0.03207 0.00686 0.00802
O10 -0.02990 0.04447 -0.00635
O11 0.01483 0.00218 -0.02918
O12 0.02359 -0.04418 -0.01114
O13 -0.00802 -0.01451 -0.00592
O14 0.00163 0.03942 -0.01865
O15 0.10196 0.01536 -0.22781
O16 0.11175 -0.15235 0.07887
O17 -0.10320 0.11514 0.22987
O18 -0.10258 0.14428 -0.06456
O19 -0.05107 0.02493 -0.02312
O20 0.01307 -0.03256 -0.03247
O21 0.06489 -0.04261 0.01912
O22 -0.00382 0.02350 -0.00313
O23 -0.01490 -0.00371 0.03002
O24 -0.03978 0.03984 -0.00014
O25 0.03249 -0.01058 -0.01300
O26 0.02729 -0.03713 0.00128
O27 0.00811 0.00736 -0.00707
O28 -0.00508 -0.01954 0.02062
O29 0.05685 -0.32553 -0.26000
O30 0.13880 -0.05651 0.05072
O31 -0.07798 0.31058 0.26004
O32 -0.16595 0.05140 -0.05893
O33 -0.11118 0.06119 -0.02338
O34 -0.02146 -0.01009 0.03281
O35 0.09806 -0.04446 0.02212
O36 0.00726 0.00848 -0.01629
O37 -0.00707 -0.01314 0.05020
O38 -0.02645 0.04016 0.00665
O39 0.00114 0.01982 -0.04682
O40 0.04291 -0.04243 0.00949
O41 0.00030 0.00382 0.01433
O42 0.00561 -0.05615 0.00226
V1 -0.06835 0.25563 0.26427
V2 -0.23011 0.41045 0.03655
V3 0.06705 -0.23199 -0.23871
V4 0.22968 -0.42346 -0.04300
V5 -0.07358 0.20238 0.23946
V6 -0.22531 0.36375 0.04119
V7 0.04766 -0.24805 -0.27021
V8 -0.00309 -0.00070 -0.00082
V9 0.00093 -0.01785 0.00669
V10 -0.03235 0.28904 0.30387
V11 0.07339 -0.26427 -0.29972
V12 0.20448 -0.32218 -0.01839
Nb1 -0.00170 0.06426 -0.01658
Nb2 0.00649 -0.06605 0.01528
Nb3 0.23295 -0.36686 -0.04974
Nb4 -0.20888 0.38222 0.03021
Sn1 -0.00513 -0.01128 -0.00114
Sn2 0.00284 0.02045 -0.00785

strain zz +1%
stress 1.1133 0.7784 3.6353 0.0366 0.0683 -0.2603
ε∞ 4.242268 4.492124 4.400039 0.109831 0.050174 0.071357
O1 -0.01447 0.12270 0.11479
O2 -0.00319 0.01472 -0.02819
O3 0.01298 -0.10412 -0.11952
O4 0.00810 -0.01358 0.02643
O5 0.03056 -0.01687 -0.03144
O6 0.06581 -0.01064 -0.02001
O7 -0.03166 0.01926 0.03254
O8 -0.09793 0.00221 -0.00088
O9 0.06731 0.02502 -0.23773
O10 0.21458 -0.15429 0.25950
O11 0.00779 -0.05405 0.39967
O12 -0.18577 0.14460 -0.11280
O13 -0.00697 -0.00445 0.00807
O14 -0.00407 0.03317 0.00766
O15 -0.01737 0.10731 0.12126
O16 -0.02887 0.01285 -0.03254
O17 0.01297 -0.13055 -0.11366
O18 0.00630 -0.01902 0.02927
O19 0.03263 -0.01874 -0.00702
O20 0.07445 0.00861 0.01849
O21 -0.02594 0.01542 0.01373
O22 -0.08089 0.01909 0.04073
O23 -0.01241 0.06194 -0.38656
O24 0.21360 -0.15620 0.09828
O25 -0.08345 -0.02853 0.23547
O26 -0.20777 0.15693 -0.29869
O27 -0.00657 -0.00314 0.00090
O28 -0.00105 -0.02842 -0.00531
O29 -0.01611 0.15854 0.13181
O30 -0.02484 0.00489 -0.02722
O31 0.02363 -0.15640 -0.13523
O32 0.03614 0.00089 0.02891
O33 0.01908 -0.01358 -0.01161
O34 0.17720 -0.04449 -0.16590
O35 -0.02208 0.01036 0.00694
O36 -0.16737 0.04024 0.19291
O37 -0.01333 0.09152 -0.49117
O38 0.19009 -0.15124 0.14832
O39 0.05390 -0.09420 0.48075
O40 -0.21786 0.16364 -0.08931
O41 0.01100 0.00515 -0.00940
O42 0.00503 -0.00597 -0.00150
V1 0.13686 -0.15954 0.37056
V2 -0.34437 0.18758 -0.12281
V3 -0.12913 0.17170 -0.42236
V4 0.38602 -0.21518 0.16633
V5 0.08665 -0.17436 0.43791
V6 -0.38770 0.21117 -0.13194
V7 -0.12864 0.15567 -0.37224
V8 0.00753 -0.00567 -0.01889
V9 0.00462 -0.00552 0.00614
V10 0.10169 -0.17539 0.22291
V11 -0.08953 0.18832 -0.24357
V12 0.37764 -0.18065 0.05110
Nb1 -0.02192 0.01491 -0.00481
Nb2 0.03263 -0.02016 -0.01097
Nb3 0.37613 -0.20199 0.09376
Nb4 -0.39689 0.19073 -0.08200
Sn1 -0.00898 -0.00124 -0.00087
Sn2 0.00417 0.00899 -0.00897

strain zz -1%
stress -1.2016 -0.8229 -3.8875 -0.0409 -0.0732 0.2927
ε∞ 4.253491 4.490878 4.339161 0.110414 0.041451 0.068759
O1 0.01560 -0.12875 -0.11680
O2 0.00285 -0.01511 0.02806
O3 -0.01329 0.10894 0.12146
O4 -0.00791 0.01251 -0.02589
O5 -0.03229 0.01697 0.03300
O6 -0.06815 0.01046 0.01788
O7 0.03298 -0.02043 -0.03217
O8 0.09965 0.00120 0.01427
O9 -0.06410 -0.03013 0.26842
O10 -0.23082 0.16799 -0.26893
O11 -0.01300 0.05997 -0.43745
O12 0.20276 -0.16033 0.10967
O13 0.00721 0.00292 -0.00698
O14 0.00328 -0.03345 -0.00925
O15 0.01862 -0.11137 -0.12230
O16 0.02877 -0.01141 0.03109
O17 -0.01329 0.13898 0.11516
O18 -0.00768 0.01827 -0.02912
O19 -0.03472 0.02032 0.00723
O20 -0.07595 -0.01301 -0.02856
O21 0.02777 -0.01509 -0.01437
O22 0.08353 -0.01872 -0.03829
O23 0.01891 -0.06923 0.42462
O24 -0.23281 0.17326 -0.09419
O25 0.08305 0.03404 -0.26903
O26 0.22522 -0.17201 0.31362
O27 0.00619 0.00310 -0.00303
O28 0.00124 0.02872 0.00570
O29 0.01633 -0.16552 -0.13295
O30 0.02577 -0.00464 0.02687
O31 -0.02451 0.16502 0.13796
O32 -0.03713 -0.00053 -0.02789
O33 -0.01622 0.01411 0.01275
O34 -0.18591 0.04482 0.16665
O35 0.01976 -0.00970 -0.00766
O36 0.17533 -0.04018 -0.19576
O37 0.01774 -0.10081 0.53649
O38 -0.20761 0.16741 -0.14826
O39 -0.06215 0.10360 -0.52142
O40 0.23619 -0.18042 0.08315
O41 -0.01007 -0.00497 0.01038
O42 -0.00446 0.00615 0.00349
V1 -0.14682 0.17207 -0.40780
V2 0.37279 -0.20294 0.13330
V3 0.13981 -0.18446 0.46398
V4 -0.41349 0.23062 -0.18148
V5 -0.09374 0.18713 -0.48440
V6 0.41663 -0.22749 0.14235
V7 0.13736 -0.16933 0.41044
V8 -0.00896 0.00543 0.02071
V9 -0.00779 0.00550 -0.00871
V10 -0.11051 0.18663 -0.25512
V11 0.09785 -0.19988 0.27522
V12 -0.40673 0.19573 -0.06145
Nb1 0.02134 -0.01725 -0.00474
Nb2 -0.03494 0.02153 0.01897
Nb3 -0.40468 0.21906 -0.10176
Nb4 0.42953 -0.20687 0.09199
Sn1 0.01022 0.00271 -0.00015
Sn2 -0.00456 -0.01117 0.01105

strain yz +2%
stress -0.3352 0.5642 0.0453 1.3616 -0.5092 -0.1529
ε∞ 4.246975 4.515530 4.360128 0.152314 0.049376 0.081420
O1 -0.00467 0.29037 0.12569
O2 0.02601 -0.00821 0.01059
O3 0.00908 -0.26819 -0.11261
O4 -0.01695 0.02025 -0.01324
O5 0.01862 0.01495 -0.00769
O6 0.02163 0.01868 -0.03702
O7 -0.00779 -0.01234 0.01101
O8 -0.03067 -0.03044 0.00936
O9 -0.11764 0.01874 -0.03690
O10 -0.09589 0.11266 -0.21733
O11 0.05697 0.01428 -0.02995
O12 0.06884 -0.06143 0.23914
O13 0.00684 0.00638 -0.00633
O14 -0.01899 0.05550 -0.01176
O15 -0.02039 0.26143 0.10149
O16 0.01532 -0.05681 0.03817
O17 0.00274 -0.28853 -0.11822
O18 -0.03193 0.02169 -0.02377
O19 -0.01963 0.02896 -0.01291
O20 0.02004 0.03582 0.01040
O21 0.00287 -0.03347 0.00691
O22 -0.03744 -0.02015 0.06200
O23 -0.05872 -0.01899 0.04466
O24 -0.06677 0.04296 -0.23629
O25 0.11976 -0.01453 0.03649
O26 0.08458 -0.10547 0.20806
O27 0.00368 0.00855 -0.00609
O28 0.01177 -0.03447 0.01254
O29 -0.02161 0.36480 0.20599
O30 0.02966 0.00622 -0.00477
O31 0.03776 -0.35605 -0.20221
O32 -0.03658 0.00223 0.00103
O33 -0.01989 0.03622 -0.00435
O34 0.06303 -0.01694 -0.10159
O35 0.00540 -0.03229 -0.00146
O36 -0.05670 0.02818 0.09222
O37 -0.04527 -0.03938 0.08439
O38 -0.06586 0.06197 -0.22936
O39 0.03507 0.04669 -0.09117
O40 0.07139 -0.05004 0.23883
O41 -0.00800 -0.01254 0.01549
O42 0.01094 -0.02785 -0.00145
V1 -0.16068 -0.41011 -0.21310
V2 -0.02137 -0.14033 0.32089
V3 0.15644 0.34835 0.24047
V4 0.02045 0.13815 -0.34650
V5 -0.08056 -0.36514 -0.23418
V6 -0.00001 -0.12070 0.38110
V7 0.12468 0.42454 0.18748
V8 0.00196 -0.01294 -0.00538
V9 0.01351 -0.01456 -0.00029
V10 -0.10162 -0.49798 -0.23597
V11 0.07775 0.48360 0.25628
V12 0.01411 0.12304 -0.34986
Nb1 0.05949 0.00755 0.06076
Nb2 -0.04582 -0.00664 -0.08306
Nb3 0.01465 0.16439 -0.39827
Nb4 -0.01547 -0.16277 0.36790
Sn1 -0.00524 -0.01087 0.01079
Sn2 0.00714 0.04299 -0.00703

strain yz -2%
stress 0.2967 -0.6060 -0.1039 -1.3875 0.5177 0.1638
ε∞ 4.250151 4.468579 4.379295 0.067968 0.042996 0.058810
O1 0.00541 -0.31625 -0.14362
O2 -0.02461 0.00442 -0.01090
O3 -0.00887 0.29866 0.13086
O4 0.01712 -0.01912 0.01290
O5 -0.01919 -0.01704 0.00519
O6 -0.02242 -0.01722 0.03615
O7 0.01423 0.01295 -0.00660
O8 0.03063 0.03085 -0.00681
O9 0.10729 -0.01518 0.02690
O10 0.09234 -0.10769 0.22065
O11 -0.05695 -0.01538 0.02403
O12 -0.06070 0.05634 -0.23119
O13 -0.00619 -0.00770 0.00713
O14 0.01664 -0.05300 0.01156
O15 0.02190 -0.29150 -0.11923
O16 -0.01564 0.05478 -0.03741
O17 -0.00252 0.31605 0.13572
O18 0.02934 -0.01888 0.02393
O19 0.01148 -0.02959 0.00951
O20 -0.02008 -0.03655 -0.01277
O21 -0.00207 0.03613 -0.00464
O22 0.03686 0.01989 -0.05785
O23 0.05957 0.01897 -0.03572
O24 0.05878 -0.03854 0.23051
O25 -0.10926 0.01114 -0.02663
O26 -0.08095 0.10197 -0.21318
O27 -0.00952 -0.01323 0.00560
O28 -0.01088 0.03394 -0.01240
O29 0.01417 -0.42786 -0.22569
O30 -0.03068 -0.00437 0.00137
O31 -0.03324 0.42398 0.22556
O32 0.03576 -0.00383 0.00027
O33 0.01563 -0.03837 0.00245
O34 -0.05768 0.00827 0.07968
O35 -0.00333 0.03491 0.00392
O36 0.04778 -0.02102 -0.06904
O37 0.03052 0.05242 -0.10309
O38 0.05826 -0.05604 0.23416
O39 -0.01745 -0.05555 0.10790
O40 -0.06256 0.04436 -0.24072
O41 0.01383 0.01728 -0.01497
O42 -0.00971 0.02777 0.00261
V1 0.15878 0.43427 0.22474
V2 0.03241 0.13605 -0.32537
V3 -0.15498 -0.36495 -0.26479
V4 -0.02201 -0.14268 0.35109
V5 0.07793 0.38071 0.25911
V6 0.00516 0.12271 -0.38350
V7 -0.12347 -0.44939 -0.19985
V8 -0.00316 0.00820 0.00698
V9 -0.01207 0.01376 0.00169
V10 0.09853 0.53944 0.26236
V11 -0.07071 -0.52643 -0.28699
V12 -0.01937 -0.12049 0.33877
Nb1 -0.05035 -0.01513 -0.05512
Nb2 0.03656 0.01248 0.07465
Nb3 -0.02958 -0.15980 0.40106
Nb4 0.02440 0.16051 -0.36422
Sn1 0.00157 0.01471 -0.00732
Sn2 -0.00267 -0.04514 0.00064

strain xz +2%
stress 0.2196 -0.2087 0.0663 -0.5182 2.1024 -0.1388
ε∞ 4.249522 4.499911 4.377384 0.113710 0.077594 0.078992
O1 0.03920 -0.05414 -0.05041
O2 -0.14536 -0.09310 -0.03858
O3 -0.03430 0.04942 0.04970
O4 0.12498 0.07936 0.03087
O5 0.03564 -0.01780 0.01280
O6 -0.05752 0.00506 0.06709
O7 -0.03524 0.02151 -0.01335
O8 0.08724 0.00369 -0.03831
O9 0.18775 -0.04165 0.05210
O10 0.17420 -0.11003 0.32171
O11 -0.05030 0.00143 0.08279
O12 -0.11424 0.07420 -0.31578
O13 0.01128 0.00315 -0.01194
O14 0.00500 -0.03914 0.00520
O15 0.04381 -0.05223 -0.05282
O16 -0.14334 -0.08687 -0.01606
O17 -0.04196 0.05975 0.05434
O18 0.16100 0.09802 0.03742
O19 0.12015 -0.05347 0.03710
O20 -0.06610 -0.01393 0.01653
O21 -0.08780 0.03766 -0.01599
O22 0.05282 -0.01019 -0.08641
O23 0.05691 0.00160 -0.07939
O24 0.08835 -0.07986 0.33824
O25 -0.18508 0.04833 -0.08444
O26 -0.15380 0.10009 -0.30706
O27 0.01090 0.00734 -0.01212
O28 -0.00143 0.00817 -0.01107
O29 0.04547 -0.08008 -0.05670
O30 -0.15350 -0.09671 -0.04045
O31 -0.04823 0.09613 0.06470
O32 0.14744 0.09362 0.02766
O33 0.14578 -0.03672 0.02958
O34 -0.22537 0.04711 0.25298
O35 -0.15366 0.04242 -0.03938
O36 0.22668 -0.04215 -0.26282
O37 0.00475 0.00591 -0.07664
O38 0.12413 -0.07974 0.34387
O39 0.01770 -0.02402 0.14417
O40 -0.11211 0.09026 -0.35880
O41 -0.02087 -0.01541 0.03050
O42 -0.00479 0.03603 0.00688
V1 -0.14387 -0.12124 0.33141
V2 0.26121 0.08462 -0.65262
V3 0.13138 0.12314 -0.31996
V4 -0.23430 -0.07865 0.63762
V5 -0.26106 -0.04006 0.20386
V6 0.17956 0.07680 -0.65242
V7 0.21914 0.08262 -0.31522
V8 0.00264 0.00216 0.02830
V9 -0.00639 0.00243 -0.00248
V10 -0.24137 -0.05003 0.27538
V11 0.26311 0.01678 -0.24773
V12 -0.27741 -0.06102 0.69263
Nb1 -0.17949 0.03452 -0.09582
Nb2 0.14259 -0.03762 0.10968
Nb3 -0.27070 -0.09211 0.72517
Nb4 0.34105 0.07824 -0.74309
Sn1 0.00189 0.00573 -0.00834
Sn2 -0.00415 -0.00931 -0.00409

strain xz -2%
stress -0.2991 0.1897 -0.2121 0.5085 -2.0919 0.1719
ε∞ 4.248471 4.485108 4.363440 0.106473 0.014382 0.061319
O1 -0.04022 0.05314 0.04876
O2 0.15055 0.09413 0.03688
O3 0.03597 -0.04670 -0.04951
O4 -0.12815 -0.08142 -0.02995
O5 -0.03015 0.01676 -0.01194
O6 0.04830 -0.00359 -0.06320
O7 0.03138 -0.02160 0.01351
O8 -0.07034 -0.00625 0.03098
O9 -0.21823 0.04725 -0.06541
O10 -0.18909 0.11981 -0.33864
O11 0.07006 -0.00291 -0.07818
O12 0.12705 -0.08411 0.33615
O13 -0.01051 -0.00421 0.01274
O14 -0.00619 0.04181 -0.00566
O15 -0.04599 0.05023 0.05306
O16 0.14580 0.09005 0.01397
O17 0.04403 -0.05642 -0.05264
O18 -0.16912 -0.10157 -0.03629
O19 -0.12256 0.05573 -0.03707
O20 0.05162 0.01515 -0.01025
O21 0.08517 -0.03709 0.01590
O22 -0.04571 0.00863 0.08425
O23 -0.07677 -0.00108 0.07879
O24 -0.09998 0.09075 -0.35637
O25 0.21659 -0.05343 0.10205
O26 0.16538 -0.10664 0.32031
O27 -0.01337 -0.00883 0.01053
O28 0.00143 -0.00777 0.01166
O29 -0.05122 0.06470 0.05691
O30 0.16445 0.10808 0.03480
O31 0.05403 -0.07762 -0.06289
O32 -0.15712 -0.10583 -0.02385
O33 -0.14136 0.03533 -0.02776
O34 0.20406 -0.04337 -0.23777
O35 0.14654 -0.04074 0.03762
O36 -0.20973 0.03954 0.24891
O37 -0.02361 -0.00202 0.05933
O38 -0.13430 0.08807 -0.35607
O39 0.00326 0.02176 -0.13271
O40 0.12367 -0.10201 0.37225
O41 0.02290 0.01603 -0.02904
O42 0.00586 -0.03826 -0.00600
V1 0.14243 0.11888 -0.34013
V2 -0.23825 -0.10124 0.63780
V3 -0.13080 -0.11828 0.32358
V4 0.21357 0.08808 -0.62488
V5 0.26434 0.03324 -0.20452
V6 -0.15537 -0.08960 0.64593
V7 -0.22044 -0.08071 0.32234
V8 -0.00597 -0.00272 -0.02398
V9 0.00806 -0.00070 0.00533
V10 0.23976 0.05406 -0.28387
V11 -0.26026 -0.02214 0.25179
V12 0.24633 0.07889 -0.68311
Nb1 0.18213 -0.03905 0.10820
Nb2 -0.14305 0.03937 -0.12823
Nb3 0.24397 0.11313 -0.71272
Nb4 -0.30492 -0.09834 0.72731
Sn1 -0.00247 -0.00396 0.01044
Sn2 0.00656 0.00757 0.00057

strain xy +2%
stress -0.1260 0.5621 -0.5701 -0.1536 -0.1591 2.0665
ε∞ 4.245641 4.483247 4.368857 0.112652 0.050185 0.108874
O1 -0.06013 -0.09831 0.03466
O2 -0.25997 -0.10860 -0.05379
O3 0.05719 0.12132 -0.03476
O4 0.24902 0.09102 0.05066
O5 -0.27867 0.12872 0.01937
O6 -0.01378 -0.01615 -0.00767
O7 0.27138 -0.12814 -0.01559
O8 0.03049 0.01804 0.00382
O9 -0.06709 0.04595 0.04285
O10 -0.10143 0.07981 -0.09067
O11 0.03071 -0.02884 -0.07829
O12 0.08495 -0.07154 0.04826
O13 0.00365 0.01518 0.01246
O14 -0.01842 0.00287 -0.01370
O15 -0.05668 -0.14495 0.02273
O16 -0.22020 -0.07742 -0.05575
O17 0.06495 0.10341 -0.04069
O18 0.24190 0.08595 0.06043
O19 -0.28478 0.13943 -0.02352
O20 -0.02860 -0.02114 -0.00909
O21 0.28538 -0.14434 0.00317
O22 0.02422 0.03092 0.00058
O23 -0.02911 0.02736 0.08186
O24 -0.08859 0.07588 -0.04894
O25 0.06048 -0.04861 -0.02738
O26 0.08858 -0.07300 0.08021
O27 -0.00084 -0.00257 0.00022
O28 0.02232 -0.00869 0.01082
O29 0.01448 -0.06382 0.02433
O30 -0.31088 -0.15561 -0.05668
O31 -0.01717 0.09875 -0.00340
O32 0.28732 0.14671 0.04810
O33 -0.29240 0.15776 0.00677
O34 -0.07792 -0.00801 0.04581
O35 0.29581 -0.14186 0.00104
O36 0.06937 -0.01069 -0.04270
O37 -0.02164 0.00458 0.06021
O38 -0.07456 0.07225 -0.03940
O39 0.01246 0.00606 -0.08987
O40 0.09231 -0.08018 0.04725
O41 -0.00834 -0.01181 -0.01589
O42 -0.00415 0.00301 0.00694
V1 0.62968 0.05962 -0.24713
V2 0.49813 0.32773 0.06518
V3 -0.63035 -0.06781 0.23726
V4 -0.47767 -0.32855 -0.08511
V5 0.67374 0.07709 -0.13978
V6 0.50551 0.30516 0.09172
V7 -0.64974 -0.03375 0.22136
V8 -0.01771 0.01777 0.00681
V9 0.00720 0.01189 -0.00589
V10 0.63571 0.06813 -0.20598
V11 -0.64151 -0.13309 0.14653
V12 -0.48951 -0.30862 -0.04930
Nb1 0.04477 -0.04131 0.04333
Nb2 -0.01662 0.02105 -0.03665
Nb3 -0.54920 -0.31406 -0.08067
Nb4 0.51293 0.32476 0.06574
Sn1 0.00461 0.01406 0.00618
Sn2 -0.01160 -0.01085 0.00169

strain xy -2%
stress -0.0146 -0.6264 0.5344 0.1681 0.1525 -2.1030
ε∞ 4.251832 4.501940 4.369818 0.107631 0.041418 0.031420
O1 0.06748 0.10772 -0.03778
O2 0.28664 0.11160 0.05992
O3 -0.05998 -0.12330 0.03828
O4 -0.27531 -0.09638 -0.05615
O5 0.26150 -0.12436 -0.01845
O6 0.01308 0.01958 0.01096
O7 -0.24838 0.11995 0.01709
O8 -0.03402 -0.01801 0.00014
O9 0.05663 -0.04250 -0.05335
O10 0.10022 -0.07928 0.07137
O11 -0.02641 0.02762 0.08037
O12 -0.08273 0.06971 -0.03716
O13 -0.00497 -0.01847 -0.01260
O14 0.01800 -0.00492 0.01164
O15 0.06028 0.14791 -0.02536
O16 0.24694 0.08482 0.06218
O17 -0.07202 -0.11118 0.04400
O18 -0.26721 -0.08650 -0.06721
O19 0.26108 -0.13026 0.01943
O20 0.03129 0.02102 0.00643
O21 -0.26561 0.13870 -0.00173
O22 -0.02436 -0.03401 -0.00103
O23 0.02534 -0.02709 -0.08147
O24 0.08709 -0.07467 0.03867
O25 -0.05002 0.04569 0.03603
O26 -0.08801 0.07311 -0.06147
O27 -0.00469 -0.00254 -0.00091
O28 -0.02242 0.00718 -0.01078
O29 -0.01625 0.03822 -0.02854
O30 0.33890 0.15998 0.06449
O31 0.01799 -0.07033 0.00953
O32 -0.31862 -0.15486 -0.05525
O33 0.28847 -0.15394 -0.00491
O34 0.08349 0.00640 -0.05701
O35 -0.29360 0.14121 -0.00199
O36 -0.07781 0.01213 0.05533
O37 0.00279 0.00442 -0.08188
O38 0.07371 -0.07159 0.03371
O39 0.00846 -0.01432 0.11176
O40 -0.09046 0.07921 -0.03982
O41 0.01751 0.01936 0.01667
O42 0.00454 0.00081 -0.00429
V1 -0.63110 -0.08481 0.26208
V2 -0.52285 -0.34535 -0.06761
V3 0.63068 0.10240 -0.26504
V4 0.50053 0.34245 0.07924
V5 -0.67689 -0.11519 0.16972
V6 -0.52837 -0.32607 -0.08541
V7 0.64873 0.05894 -0.23935
V8 0.01711 -0.02071 -0.00579
V9 -0.00982 -0.01310 0.00360
V10 -0.64456 -0.08644 0.22962
V11 0.65386 0.15187 -0.17190
V12 0.51428 0.32726 0.04050
Nb1 -0.04138 0.03199 -0.04350
Nb2 0.01387 -0.01221 0.03332
Nb3 0.57719 0.33819 0.08101
Nb4 -0.53542 -0.34258 -0.06034
Sn1 -0.00763 -0.01034 -0.00587
Sn2 0.01319 0.00582 -0.00311
```

For the strain xx, ε∞ xx has the slope (4.274128 − 4.222653)/0.02 = 2.5737. The slope of the inverse is −ε∞⁻¹ (slope) ε∞⁻¹. Here and for the indices, ε∞ is the unstrained one of the permittivity's run, from a mesh of 2×2×2, whose xx, yy, zz, yz, xz and xy are 4.2474, 4.4909, 4.3684, 0.1101, 0.0460, 0.0701. With the light's pairs xx, yy, zz, yz, xz and xy as rows and the strains as columns, and averaged over the symmetry, p with the atoms held is:

```
-0.143   0.052   0.032   0.005   0.001   0.012
 0.003  -0.127  -0.003  -0.052  -0.017   0.027
 0.035   0.039  -0.159   0.031  -0.016   0.002
-0.010  -0.002   0.006  -0.106  -0.007  -0.006
 0.049   0.002  -0.022  -0.006  -0.084  -0.009
-0.023  -0.003  -0.007  -0.028  -0.021  -0.102
```

The strain's forces shift the atoms by the inverse of the force constants times those forces, and the Raman tensors turn the shifts into a further change of ε∞, 4π/V times their product. That adds:

```
 0.275   0.138   0.107  -0.017   0.037  -0.024
 0.140   0.152   0.094   0.045   0.015  -0.021
 0.077   0.065   0.248  -0.032   0.026  -0.026
-0.014   0.000   0.003   0.011  -0.018   0.011
-0.039  -0.020   0.010  -0.021   0.056  -0.017
-0.057  -0.024  -0.012   0.022  -0.009   0.025
```

So the whole tensor is:

```
 0.132   0.190   0.139  -0.012   0.038  -0.012
 0.144   0.025   0.091  -0.007  -0.002   0.005
 0.112   0.104   0.089  -0.001   0.009  -0.024
-0.024  -0.002   0.009  -0.095  -0.025   0.005
 0.010  -0.018  -0.012  -0.027  -0.029  -0.026
-0.080  -0.027  -0.019  -0.006  -0.030  -0.076
```

The strain zz was repeated from a mesh of 3×3×2, which returned these values of ε∞ for its two senses:

```
4.256580 4.504865 4.403691 0.110492 0.050440 0.072959
4.268220 4.503353 4.343199 0.111129 0.041504 0.070032
```

Its largest entry is p₁₂ = 0.190. The tests of the frequencies move the ions' part by up to 0.0004, and an error of 3% in every Raman tensor, half of the largest change that the finer mesh made in a tensor's square, by up to 0.0082. That repeat moves its column by up to 0.0012. In quadrature, and rounded up, that is ±0.009. The cutoff and the size of the strains weren't tested.

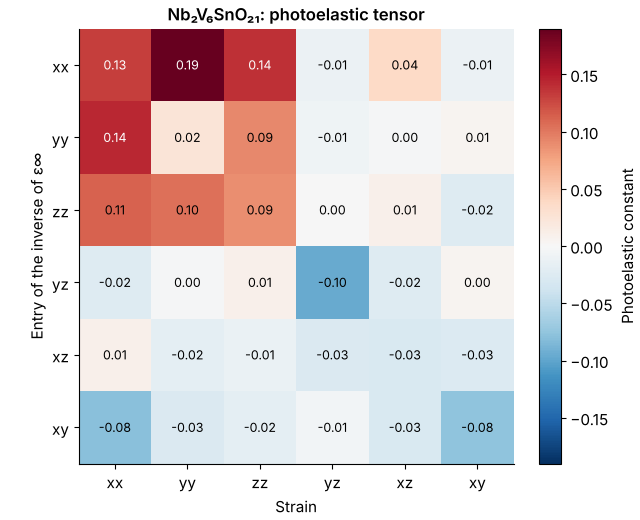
The photoelastic constants of polymorph S2389 of Nb2V6SnO21, with the atoms free: the change of each entry of the inverse of ε∞ for each strain.

The same stresses and forces give the elastic constants in GPa, with the atoms free:

```
152.7   71.1   63.0    0.2    6.5   -3.6
 71.1  174.8   43.6   12.6  -12.5   23.1
 63.0   43.6  143.8   27.6  -12.1   -0.8
  0.2   12.6   27.6   26.9    2.0    2.2
  6.5  -12.5  -12.1    2.0   42.5   -2.0
 -3.6   23.1   -0.8    2.2   -2.0   39.2
```

Their inverse gives the strains for a pressure of 1 GPa as -0.1286, -0.4594, -0.7126, 0.9587, -0.3550, 0.1727%. Through p, ε∞ then changes by 0.04129, 0.02094 and 0.02647 along x, y and z, and over 2n that is 0.01002, 0.00494 and 0.00633 in the index for each GPa.

Sound bends light in proportion to n⁶p²/ρv³. The density ρ is 3824 kg/m³, and the speed v of a compression along each axis, taken as √(C/ρ) with that axis's own constant, is 6319, 6762 and 6132 m/s. With the light's polarisation as rows and the sound's direction as columns, the figures in 10⁻¹⁵ s³/kg are:

```
1.38  2.34  1.67
1.94  0.05  0.86
1.09  0.76  0.75
```

That leaves out the coupling to shear waves along an axis of low symmetry.

The error bars are numerical, and rounded up. They leave out the functional's own error, which is usually the larger, and all effects of temperature.

```
Our DFT code, r²SCAN+rVV10+U with spin, the stress and forces of a strained cell: 60 atoms (P1 at rest), 4×3×3 k-points, 500 eV, 76 s (median of 12 runs) on one NVIDIA GB200 GPU
Our DFT code, HSE06 with spin, ε∞ of a strained cell: 60 atoms (P1 at rest), 2×2×2 k-points, 500 eV, 7.9 min (median of 12 runs) on one NVIDIA GB200 GPU
Our DFT code, HSE06 with spin, ε∞ of a strained cell, from a finer mesh: 60 atoms (P1 at rest), 3×3×2 k-points, 500 eV, 21.0 min (median of 2 runs) on one NVIDIA GB200 GPU
```
